# Phonon polaritons: LiPa2Cr6CuO24, polymorph S134

The nominal charges in LiPa2Cr6CuO24 are Li +1, Pa +5, Cr +6, Cu +1 and O -2.

The modes are from r²SCAN+rVV10, and the response to a field from r²SCAN, in our DFT code.

Light and a polar vibration of the same frequency mix into a phonon polariton. Its wave vector is k = 2πν√ε(ν), where ε(ν) is ε∞ plus each mode's S/(ν₀² − ν²). The strengths S follow from the Born charges and the modes, and are printed in the log of the infrared spectrum.

With ε∞ of 5.666, 5.836 and 7.005 along x, y and z, and without damping, these give the following. A dash marks a negative permittivity, at which no wave travels. Only the diagonal is used, which is approximate in a crystal of this low symmetry.

| cm⁻¹ | ε xx | ε yy | ε zz | k/2π along x, y, z's fields (cm⁻¹) |
| --- | --- | --- | --- | --- |
| 15.4 | 22.90 | 18.40 | 24.84 | 74 66 77 |
| 30.4 | 24.01 | 18.80 | 25.61 | 149 132 154 |
| 45.4 | 28.97 | 19.61 | 27.37 | 244 201 237 |
| 60.4 | 24.95 | 21.43 | 29.31 | 302 280 327 |
| 75.4 | 30.88 | 20.12 | 31.57 | 419 338 424 |
| 90.4 | 168.53 | 26.13 | 85.18 | 1174 462 834 |
| 105.4 | 199.33 | 126.61 | 327.86 | 1488 1186 1908 |
| 120.4 | 26.66 | 53.32 | 0.68 | 622 879 99 |
| 135.4 | -12.08 | 0.24 | 2.19 | – 67 200 |
| 150.4 | -0.96 | 7.26 | 7.73 | – 405 418 |
| 165.4 | 47.42 | -6.84 | -2.00 | 1139 – – |
| 180.4 | 0.38 | 13.81 | -38.36 | 111 670 – |
| 195.4 | -2.22 | 21.57 | -2.36 | – 907 – |
| 210.4 | 10.70 | 32.99 | 6.99 | 688 1209 556 |
| 225.4 | 8.19 | 20.66 | 6.31 | 645 1025 566 |
| 240.4 | 8.36 | 12.18 | 0.06 | 695 839 57 |
| 255.4 | 10.55 | -2.39 | 4.74 | 830 – 556 |
| 270.4 | 1.15 | 6.67 | 7.11 | 290 698 721 |
| 285.4 | -6.19 | -8.27 | 5.64 | – – 678 |
| 300.4 | 4.64 | 3.32 | 9.59 | 647 548 930 |
| 315.4 | -0.99 | -7.97 | -366.79 | – – – |
| 330.4 | 8.34 | 6.20 | 5.18 | 954 822 752 |
| 345.4 | 26.37 | 6.85 | 17.75 | 1774 904 1455 |
| 360.4 | -0.65 | 9.88 | -2.39 | – 1133 – |
| 375.4 | 10.06 | 5.17 | 7.20 | 1190 853 1007 |
| 390.4 | 2.48 | 10.81 | -8.53 | 615 1284 – |
| 405.4 | 5.14 | -5.46 | 2.46 | 919 – 636 |
| 420.4 | 3.55 | 4.99 | 4.04 | 792 939 845 |
| 435.4 | 2.30 | -54.50 | 5.45 | 660 – 1016 |
| 450.4 | 4.43 | 7.84 | 6.83 | 948 1261 1177 |
| 465.4 | 5.55 | 63.34 | 10.69 | 1096 3704 1522 |
| 480.4 | 6.05 | 2.35 | 7.39 | 1181 736 1306 |
| 495.4 | 6.57 | 4.69 | 7.88 | 1270 1073 1391 |
| 510.4 | 7.01 | 5.67 | 8.26 | 1352 1215 1467 |
| 525.4 | 7.42 | 6.31 | 8.60 | 1431 1320 1541 |
| 540.4 | 7.81 | 6.81 | 8.94 | 1511 1410 1615 |
| 555.4 | 8.21 | 7.24 | 9.27 | 1591 1494 1691 |
| 570.4 | 8.61 | 7.63 | 9.61 | 1674 1576 1768 |
| 585.4 | 9.05 | 8.02 | 9.98 | 1761 1658 1849 |
| 600.4 | 9.54 | 8.41 | 10.38 | 1854 1741 1934 |
| 615.4 | 10.09 | 8.83 | 10.84 | 1955 1828 2026 |
| 630.4 | 10.76 | 9.28 | 11.37 | 2068 1920 2125 |
| 645.4 | 11.58 | 9.79 | 12.01 | 2197 2019 2237 |
| 660.4 | 12.68 | 10.39 | 12.82 | 2351 2129 2365 |
| 675.4 | 14.24 | 11.12 | 13.92 | 2549 2252 2520 |
| 690.4 | 16.81 | 12.08 | 15.54 | 2831 2399 2722 |
| 705.4 | 22.48 | 13.49 | 18.43 | 3345 2591 3028 |
| 720.4 | 71.90 | 18.32 | 29.35 | 6109 3084 3903 |
| 735.4 | -10.51 | 14.65 | 3.46 | – 2815 1369 |
| 750.4 | 41.88 | 34.92 | 63.70 | 4856 4435 5989 |
| 765.4 | 4.71 | 18.50 | 32.20 | 1662 3292 4343 |
| 780.4 | 5.60 | 26.49 | -19.79 | 1847 4016 – |
| 795.4 | 43.18 | 659.05 | 5.33 | 5227 20419 1837 |
| 810.4 | -423.88 | -422.97 | 0.96 | – – 796 |
| 825.4 | 51.93 | -40.83 | 11.14 | 5948 – 2754 |
| 840.4 | -24.17 | -16.04 | -3.69 | – – – |
| 855.4 | -29.44 | -8.89 | -129.19 | – – – |
| 870.4 | -5.07 | -3.00 | -0.25 | – – – |
| 885.4 | -5.45 | -9.18 | -45.43 | – – – |
| 900.4 | -3.22 | -3.38 | -1.47 | – – – |
| 915.4 | -0.70 | -0.79 | 3.48 | – – 1707 |
| 930.4 | 0.85 | 0.62 | -15.24 | 857 735 – |
| 945.4 | 2.33 | -0.90 | 0.13 | 1443 – 345 |
| 960.4 | -2.09 | 1.43 | 3.47 | – 1150 1788 |
| 975.4 | 2.59 | 5.11 | 2.89 | 1569 2205 1659 |
| 990.4 | 3.56 | 1.38 | 4.26 | 1868 1165 2044 |
| 1005.4 | -1.83 | 3.35 | 7.98 | – 1839 2840 |
| 1020.4 | -0.02 | -1.47 | -30.89 | – – – |
| 1035.4 | 1.52 | 5.70 | -0.83 | 1275 2472 – |
| 1050.4 | 1.65 | 0.71 | 1.38 | 1348 885 1232 |
| 1065.4 | 2.05 | 1.89 | 2.34 | 1527 1466 1630 |
| 1080.4 | 2.35 | 2.38 | 2.92 | 1655 1666 1847 |
| 1095.4 | 2.58 | 2.70 | 3.34 | 1760 1799 2001 |
| 1110.4 | 2.78 | 2.94 | 3.65 | 1851 1903 2122 |
| 1125.4 | 2.95 | 3.13 | 3.91 | 1934 1992 2225 |
| 1140.4 | 3.10 | 3.30 | 4.12 | 2009 2071 2316 |
| 1155.4 | 3.24 | 3.44 | 4.31 | 2079 2144 2398 |
| 1170.4 | 3.36 | 3.57 | 4.47 | 2146 2212 2473 |
| 1185.4 | 3.47 | 3.68 | 4.61 | 2208 2275 2544 |
| 1200.4 | 3.57 | 3.79 | 4.73 | 2268 2336 2611 |
| 1215.4 | 3.66 | 3.88 | 4.84 | 2326 2395 2675 |
| 1230.4 | 3.75 | 3.97 | 4.95 | 2382 2451 2736 |
| 1245.4 | 3.83 | 4.05 | 5.04 | 2436 2505 2796 |
| 1260.4 | 3.90 | 4.12 | 5.12 | 2489 2558 2853 |
| 1275.4 | 3.97 | 4.19 | 5.20 | 2540 2610 2909 |
| 1290.4 | 4.03 | 4.25 | 5.28 | 2591 2660 2964 |
| 1305.4 | 4.09 | 4.31 | 5.34 | 2640 2709 3017 |

Where some of the whole tensor's principal values are negative and others positive the crystal is hyperbolic, and guides light on cones. These are the ranges over which the number of negative values stays the same, leaving out those narrower than 3 cm⁻¹:

| From (cm⁻¹) | To (cm⁻¹) | Signs |
| --- | --- | --- |
| 110 | 115 | one principal value negative |
| 129 | 136 | two negative |
| 136 | 143 | one principal value negative |
| 157 | 162 | one principal value negative |
| 163 | 167 | one principal value negative |
| 168 | 171 | two negative |
| 174 | 178 | one principal value negative |
| 183 | 186 | two negative |
| 187 | 192 | two negative |
| 198 | 202 | one principal value negative |
| 203 | 211 | one principal value negative |
| 213 | 217 | two negative |
| 217 | 226 | one principal value negative |
| 228 | 232 | one principal value negative |
| 234 | 241 | one principal value negative |
| 243 | 250 | one principal value negative |
| 252 | 258 | one principal value negative |
| 264 | 271 | one principal value negative |
| 277 | 282 | one principal value negative |
| 284 | 295 | one principal value negative |
| 316 | 319 | one principal value negative |
| 322 | 326 | one principal value negative |
| 380 | 384 | one principal value negative |
| 398 | 402 | one principal value negative |
| 403 | 407 | one principal value negative |
| 424 | 432 | one principal value negative |
| 466 | 476 | one principal value negative |
| 723 | 728 | one principal value negative |
| 731 | 743 | one principal value negative |
| 754 | 771 | one principal value negative |
| 772 | 795 | one principal value negative |
| 796 | 800 | one principal value negative |
| 810 | 815 | one principal value negative |
| 815 | 821 | two negative |
| 821 | 829 | one principal value negative |
| 829 | 838 | two negative |
| 841 | 854 | two negative |
| 854 | 870 | all three negative |
| 870 | 876 | two negative |
| 876 | 884 | one principal value negative |
| 884 | 889 | two negative |
| 889 | 901 | all three negative |
| 901 | 908 | two negative |
| 910 | 915 | two negative |
| 919 | 928 | one principal value negative |
| 929 | 940 | one principal value negative |
| 941 | 944 | two negative |
| 944 | 952 | one principal value negative |
| 955 | 966 | one principal value negative |
| 979 | 988 | one principal value negative |
| 998 | 1012 | one principal value negative |
| 1018 | 1039 | one principal value negative |
| 1039 | 1049 | one principal value negative |

A flat face binds a surface polariton near where ε rises through −1, and a small sphere resonates where it rises through −2. Taking each axis as if it were isotropic, and leaving out crossings that lie within 1 cm⁻¹ of a mode with strength along that axis:

| Axis | ε = −1 (cm⁻¹) | ε = −2 (cm⁻¹) |
| --- | --- | --- |
| x | 104, 107, 111, 117, 138, 147, 150, 160, 175, 180, 192, 214, 244, 269, 288, 351, 355, 358, 382, 419, 429, 727, 738, 762, 776, 814, 818, 852, 879, 886, 913, 942, 962, 968, 981, 1008 | 104, 107, 111, 117, 137, 147, 150, 160, 175, 180, 191, 214, 269, 287, 351, 355, 358, 381, 419, 428, 727, 738, 762, 775, 814, 818, 852, 878, 886, 906, 961, 980, 1005 |
| y | 111, 135, 161, 188, 204, 214, 219, 232, 236, 245, 256, 266, 279, 290, 363, 371, 399, 407, 417, 426, 474, 755, 799, 812, 876, 887, 914, 945, 982, 1013, 1021, 1045 | 111, 135, 145, 160, 188, 204, 214, 218, 231, 245, 256, 266, 279, 289, 406, 417, 425, 473, 755, 799, 812, 873, 887, 907, 944, 981, 1020, 1043 |
| z | 120, 134, 165, 175, 185, 199, 207, 220, 231, 239, 279, 318, 325, 352, 381, 392, 404, 735, 758, 794, 797, 816, 841, 870, 901, 910, 939, 943, 969, 1035 | 120, 127, 134, 165, 175, 185, 198, 207, 219, 230, 238, 279, 318, 324, 352, 391, 734, 758, 793, 816, 841, 869, 899, 910, 938, 968, 1032 |

With a break of under 0.5 cm⁻¹ taken as none, the widest band in which ε is under −1 is 854.4–879.2 cm⁻¹ along x, 814.7–875.6 cm⁻¹ along y and 771.9–793.7 cm⁻¹ along z. Such a band can end within 1 cm⁻¹ of a mode, and so at a crossing that the table leaves out.

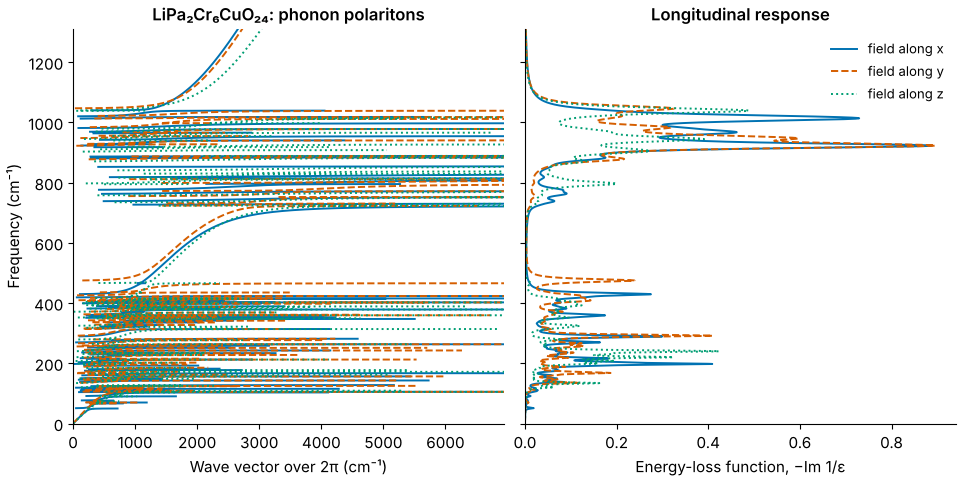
Left: the dispersion of light in polymorph S134 of LiPa2Cr6CuO24, without damping, for a field along each Cartesian axis. No wave travels where a curve is missing. Right: the energy-loss function with the assumed widths, which peaks at the longitudinal frequencies.

The widest ranges over which it is hyperbolic without a break, on a grid with steps of 0.22 cm⁻¹, are 910–952, 772–800 and 810–838 cm⁻¹.
